# The search for the structures of Na3Li3In3Ga3Cu4C4

The nominal charges in Na3Li3In3Ga3Cu4C4 are Na +1, Li +1, In +1, Ga +1, Cu +1 and C -4. A search relaxed 44881 starts, in cells of up to 60 atoms, and found 5536 distinct states, numbered from the lowest. These energies come from a learned interatomic potential, not from DFT, and are for static structures at zero pressure. They are in meV per atom above the lowest state. A structure is given by its space group, its conventional cell in Å and degrees, and one atom of each site, with its Wyckoff position and fractional coordinates. Wave vectors and meshes refer to the primitive cell that was calculated, which isn't always the one printed. An atom's neighbours are those within 1.2 times the distance of its nearest, with each distance scaled by the two atoms' covalent radii, and any within the sum of those radii.

## The course of the search

Of the states, 40 lie within 5 meV/atom of the lowest, 149 within 10, 805 within 25, 2642 within 50 and 3695 within 100. After the first search, 3 more lineages each began from starts of their own, and then all were merged. Before the merger the first search ended at +32.9 meV/atom, and the others at +20.1, +6.6 and +22.5. No start reached the lowest state directly: it came from changing or reordering another, so a lower state may well exist. Within 50 meV/atom of it, starts reached 2618 states, 2106 of them only once and 68 twice. By the Chao1 estimate about 32124 more in that range were missed.

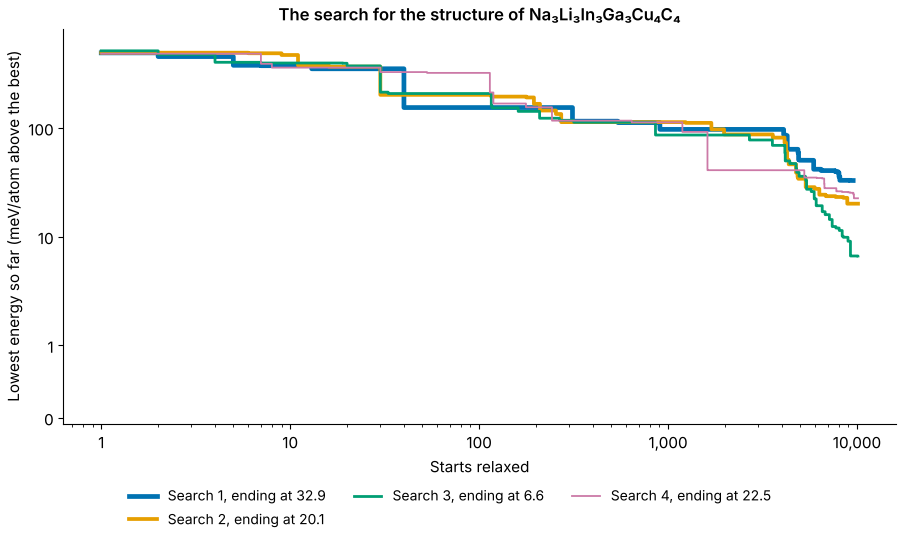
The lowest energy against the number of starts in 4 independent searches, which ended at 32.9, 20.1, 6.6 and 22.5 meV/atom above the lowest state. They were then merged, and 4,950 more starts, not shown, lowered it by 5.0 meV/atom. The energy axis is linear up to 1 meV/atom and logarithmic above.

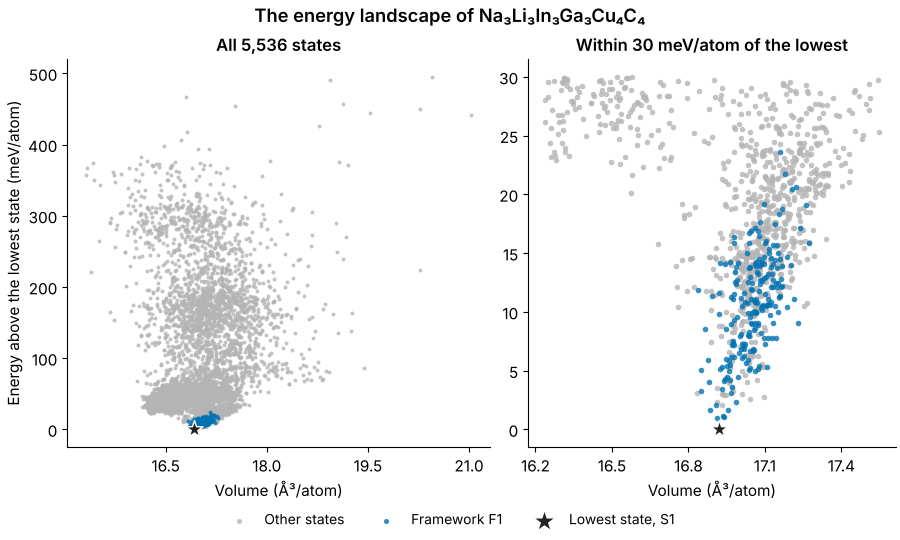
The energy and volume of the 5,536 states that the search relaxed fully, of which 1,005 lie within 30 meV/atom of the lowest. The lowest, S1, has space group P1 and 16.92 Å³/atom. Only the lower starts were followed to the end, so high states are under-counted. A framework's colour marks any state that loosely matches its geometry, in a cell of any size.

## The low-lying structures

S1, with 60 atoms in the cell that was calculated:
P1; a 6.330, b 9.357, c 17.654, α 92.2, β 97.3, γ 101.3
Na 0.522 0.531 0.617
Na 0.692 0.862 0.494
Na 0.099 0.331 0.223
Na 0.578 0.265 0.227
Na 0.002 0.533 0.508
Na 0.882 0.206 0.609
Na 0.340 0.188 0.498
Na 0.950 0.008 0.358
Na 0.244 0.883 0.608
Li 0.649 0.345 0.393
Li 0.151 0.998 0.182
Li 0.616 0.839 0.169
Li 0.456 0.009 0.386
Li 0.166 0.374 0.397
Li 0.294 0.696 0.401
Li 0.806 0.626 0.226
Li 0.794 0.654 0.385
Li 0.305 0.667 0.254
In 0.437 0.723 0.770
In 0.158 0.228 0.044
In 0.411 0.516 0.111
In 0.038 0.555 0.689
In 0.383 0.965 0.039
In 0.630 0.065 0.804
In 0.130 0.068 0.770
In 0.768 0.871 0.674
In 0.087 0.720 0.106
Ga 0.754 0.377 0.770
Ga 0.727 0.344 0.068
Ga 0.935 0.750 0.804
Ga 0.711 0.346 0.919
Ga 0.021 0.001 0.925
Ga 0.324 0.386 0.799
Ga 0.420 0.221 0.680
Ga 0.796 0.100 0.118
Ga 0.384 0.682 0.964
Cu 0.660 0.574 0.868
Cu 0.049 0.490 0.997
Cu 0.012 0.738 0.949
Cu 0.023 0.259 0.879
Cu 0.367 0.160 0.916
Cu 0.371 0.421 0.947
Cu 0.800 0.874 0.039
Cu 0.310 0.890 0.879
Cu 0.673 0.834 0.901
Cu 0.721 0.098 0.966
Cu 0.073 0.532 0.855
Cu 0.718 0.594 0.018
C 0.395 0.533 0.477
C 0.583 0.532 0.461
C 0.268 0.120 0.285
C 0.323 0.215 0.340
C 0.749 0.146 0.456
C 0.923 0.240 0.459
C 0.655 0.779 0.284
C 0.562 0.813 0.339
C 0.223 0.906 0.461
C 0.060 0.804 0.457
C 0.052 0.547 0.312
C 0.877 0.457 0.315
Na has 2 to 8 C at 2.51–3.06 Å; Li has 1 to 6 C at 2.08–2.52 Å; C–C contacts of 1.26 Å; Cu–Cu contacts of 2.45–2.51 Å; Ga–Cu contacts of 2.40 Å.
Volume 16.92 Å³/atom. Energy 0.0 meV/atom.
By those neighbours, the Na polyhedra share corners, edges and faces with one another and form sheets; the Li polyhedra share corners, edges and faces with one another and form sheets; no two In share an anion; no two Ga share an anion; no two Cu share an anion. All the bonds between cations and anions together form isolated groups and sheets.

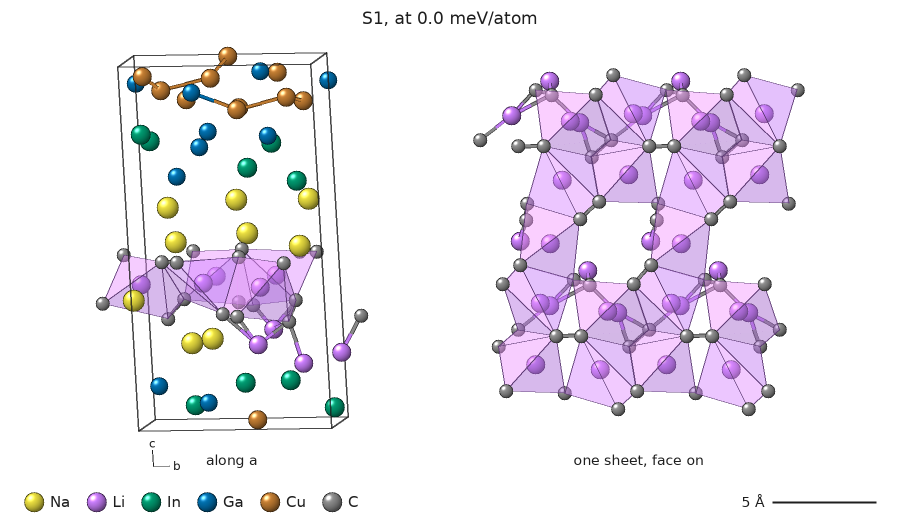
S1, at 0.0 meV/atom, seen along a (left) and as one sheet, face on (right), with its conventional cell outlined. Polyhedra are drawn round Li where four to nine neighbours enclose it, and the bonds of Na are left out.

S2, with 60 atoms in the cell that was calculated:
P1; a 6.354, b 9.377, c 17.635, α 92.2, β 98.0, γ 102.2
Na 0.515 0.540 0.618
Na 0.666 0.857 0.492
Na 0.068 0.321 0.220
Na 0.547 0.259 0.221
Na 0.988 0.533 0.507
Na 0.900 0.211 0.605
Na 0.340 0.187 0.491
Na 0.933 0.004 0.359
Na 0.215 0.876 0.604
Li 0.637 0.342 0.389
Li 0.116 0.984 0.180
Li 0.561 0.847 0.171
Li 0.438 0.004 0.381
Li 0.158 0.375 0.394
Li 0.269 0.697 0.396
Li 0.801 0.636 0.220
Li 0.770 0.649 0.381
Li 0.290 0.655 0.250
In 0.122 0.229 0.044
In 0.396 0.509 0.114
In 0.304 0.392 0.792
In 0.047 0.586 0.694
In 0.437 0.209 0.671
In 0.356 0.976 0.042
In 0.604 0.055 0.805
In 0.108 0.063 0.768
In 0.729 0.875 0.675
Ga 0.772 0.383 0.773
Ga 0.716 0.346 0.073
Ga 0.443 0.728 0.782
Ga 0.894 0.749 0.807
Ga 0.691 0.347 0.921
Ga 0.000 0.002 0.920
Ga 0.805 0.873 0.053
Ga 0.367 0.682 0.975
Ga 0.096 0.709 0.106
Cu 0.646 0.577 0.875
Cu 0.031 0.493 0.000
Cu 0.001 0.747 0.957
Cu 0.002 0.262 0.880
Cu 0.345 0.160 0.914
Cu 0.356 0.422 0.952
Cu 0.760 0.104 0.103
Cu 0.283 0.879 0.877
Cu 0.650 0.832 0.913
Cu 0.695 0.096 0.959
Cu 0.068 0.551 0.862
Cu 0.711 0.597 0.026
C 0.385 0.543 0.475
C 0.562 0.522 0.458
C 0.237 0.114 0.281
C 0.303 0.210 0.336
C 0.737 0.145 0.451
C 0.913 0.239 0.456
C 0.644 0.779 0.283
C 0.540 0.812 0.334
C 0.205 0.902 0.456
C 0.038 0.802 0.455
C 0.032 0.544 0.308
C 0.857 0.454 0.312
Na has 2 to 8 C at 2.53–3.09 Å; Li has 1 to 6 C at 2.08–2.56 Å; C–C contacts of 1.26 Å; Ga–Cu contacts of 2.39 Å; Cu–Cu contacts of 2.45–2.50 Å.
Volume 16.91 Å³/atom. Energy +0.9 meV/atom.
By those neighbours, the Na polyhedra share corners, edges and faces with one another and form sheets; the Li polyhedra share corners, edges and faces with one another and form sheets; no two In share an anion; no two Ga share an anion; no two Cu share an anion. All the bonds between cations and anions together form isolated groups and sheets.

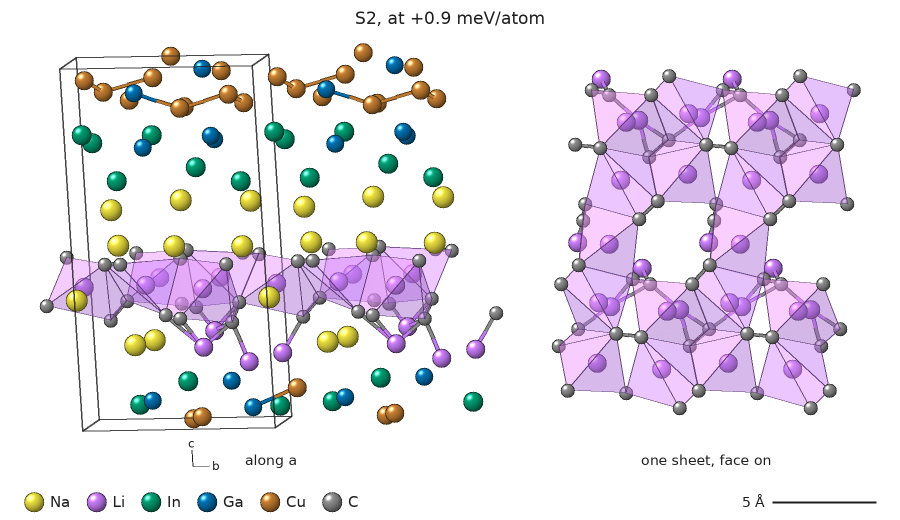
S2, at +0.9 meV/atom, seen along a (left) and as one sheet, face on (right), with its conventional cell outlined. Polyhedra are drawn round Li where four to nine neighbours enclose it, and the bonds of Na are left out.

S3, with 60 atoms in the cell that was calculated:
P1; a 6.372, b 9.340, c 17.670, α 92.3, β 97.7, γ 102.2
Na 0.553 0.546 0.616
Na 0.685 0.860 0.494
Na 0.086 0.323 0.220
Na 0.566 0.258 0.222
Na 0.012 0.531 0.508
Na 0.895 0.209 0.606
Na 0.350 0.191 0.494
Na 0.952 0.005 0.361
Na 0.230 0.877 0.609
Li 0.654 0.341 0.391
Li 0.122 0.995 0.178
Li 0.585 0.851 0.173
Li 0.455 0.007 0.385
Li 0.173 0.375 0.394
Li 0.286 0.698 0.399
Li 0.813 0.632 0.226
Li 0.790 0.650 0.385
Li 0.313 0.653 0.255
In 0.134 0.229 0.042
In 0.418 0.505 0.113
In 0.084 0.560 0.694
In 0.433 0.227 0.675
In 0.371 0.981 0.041
In 0.616 0.057 0.802
In 0.119 0.069 0.768
In 0.745 0.878 0.675
In 0.109 0.709 0.110
Ga 0.781 0.389 0.776
Ga 0.744 0.353 0.074
Ga 0.461 0.724 0.780
Ga 0.914 0.743 0.801
Ga 0.701 0.343 0.922
Ga 0.012 0.001 0.918
Ga 0.329 0.386 0.802
Ga 0.808 0.876 0.048
Ga 0.382 0.685 0.975
Cu 0.659 0.572 0.870
Cu 0.045 0.491 0.993
Cu 0.013 0.744 0.952
Cu 0.018 0.266 0.879
Cu 0.357 0.158 0.911
Cu 0.371 0.422 0.950
Cu 0.774 0.108 0.101
Cu 0.299 0.878 0.875
Cu 0.665 0.828 0.908
Cu 0.705 0.091 0.956
Cu 0.114 0.556 0.856
Cu 0.721 0.596 0.020
C 0.405 0.541 0.474
C 0.587 0.522 0.462
C 0.251 0.117 0.281
C 0.323 0.210 0.337
C 0.754 0.146 0.453
C 0.931 0.239 0.457
C 0.660 0.780 0.285
C 0.559 0.813 0.337
C 0.223 0.905 0.459
C 0.057 0.803 0.458
C 0.051 0.543 0.311
C 0.874 0.454 0.314
Na has 2 to 8 C at 2.54–3.11 Å; Li has 1 to 6 C at 2.08–2.57 Å; C–C contacts of 1.26 Å; Ga–Cu contacts of 2.39–2.41 Å; Cu–Cu contacts of 2.45–2.48 Å.
Volume 16.94 Å³/atom. Energy +1.0 meV/atom.
By those neighbours, the Na polyhedra share corners, edges and faces with one another and form sheets; the Li polyhedra share corners, edges and faces with one another and form sheets; no two In share an anion; no two Ga share an anion; no two Cu share an anion. All the bonds between cations and anions together form isolated groups and sheets.

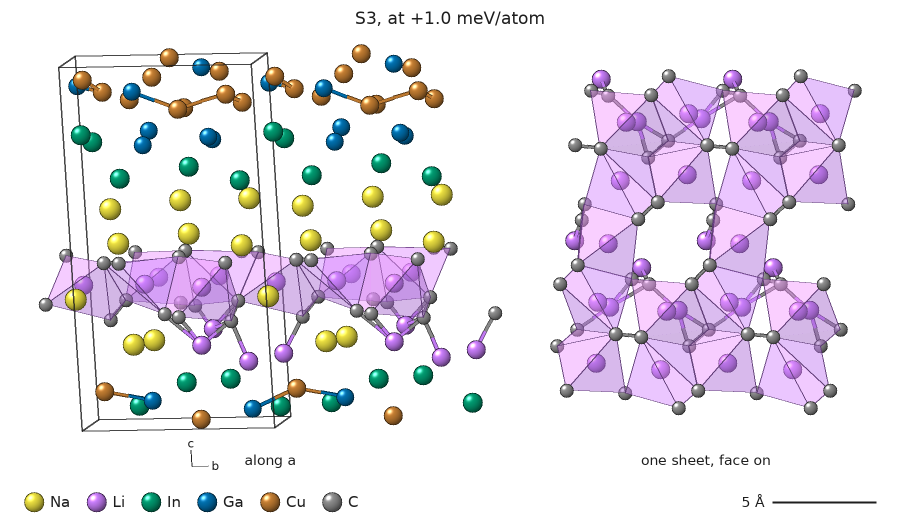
S3, at +1.0 meV/atom, seen along a (left) and as one sheet, face on (right), with its conventional cell outlined. Polyhedra are drawn round Li where four to nine neighbours enclose it, and the bonds of Na are left out.

S4, with 60 atoms in the cell that was calculated:
P1; a 6.366, b 9.382, c 17.619, α 92.2, β 97.8, γ 102.4
Na 0.527 0.533 0.620
Na 0.689 0.857 0.494
Na 0.085 0.324 0.220
Na 0.566 0.260 0.222
Na 0.005 0.533 0.509
Na 0.904 0.210 0.609
Na 0.355 0.188 0.497
Na 0.953 0.006 0.362
Na 0.247 0.882 0.607
Li 0.653 0.340 0.392
Li 0.125 0.997 0.178
Li 0.586 0.852 0.174
Li 0.455 0.007 0.385
Li 0.176 0.374 0.397
Li 0.287 0.697 0.400
Li 0.813 0.633 0.227
Li 0.789 0.648 0.384
Li 0.313 0.653 0.256
In 0.137 0.228 0.042
In 0.418 0.507 0.112
In 0.316 0.390 0.788
In 0.058 0.586 0.693
In 0.373 0.979 0.040
In 0.622 0.057 0.799
In 0.131 0.063 0.764
In 0.755 0.869 0.673
In 0.110 0.711 0.111
Ga 0.775 0.377 0.768
Ga 0.740 0.351 0.073
Ga 0.457 0.728 0.779
Ga 0.916 0.750 0.806
Ga 0.706 0.346 0.920
Ga 0.016 0.002 0.917
Ga 0.449 0.212 0.675
Ga 0.808 0.876 0.048
Ga 0.378 0.680 0.969
Cu 0.658 0.573 0.870
Cu 0.047 0.491 0.998
Cu 0.017 0.746 0.954
Cu 0.014 0.259 0.877
Cu 0.360 0.161 0.911
Cu 0.368 0.421 0.948
Cu 0.775 0.108 0.101
Cu 0.307 0.884 0.876
Cu 0.668 0.828 0.908
Cu 0.708 0.093 0.954
Cu 0.068 0.541 0.859
Cu 0.720 0.596 0.019
C 0.402 0.541 0.477
C 0.579 0.520 0.461
C 0.252 0.118 0.282
C 0.322 0.209 0.338
C 0.754 0.146 0.455
C 0.932 0.238 0.460
C 0.660 0.779 0.286
C 0.560 0.813 0.338
C 0.221 0.904 0.459
C 0.056 0.802 0.457
C 0.051 0.542 0.312
C 0.874 0.453 0.315
Na has 2 to 8 C at 2.53–3.11 Å; Li has 1 to 6 C at 2.08–2.57 Å; C–C contacts of 1.26 Å; Ga–Cu contacts of 2.39–2.41 Å; Cu–Cu contacts of 2.45–2.49 Å.
Volume 16.93 Å³/atom. Energy +1.1 meV/atom.
By those neighbours, the Na polyhedra share corners, edges and faces with one another and form sheets; the Li polyhedra share corners, edges and faces with one another and form sheets; no two In share an anion; no two Ga share an anion; no two Cu share an anion. All the bonds between cations and anions together form isolated groups and sheets.

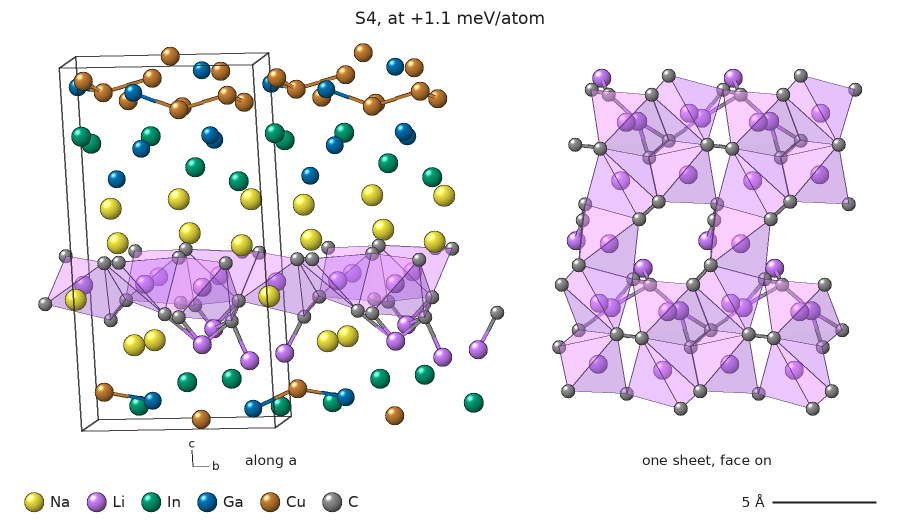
S4, at +1.1 meV/atom, seen along a (left) and as one sheet, face on (right), with its conventional cell outlined. Polyhedra are drawn round Li where four to nine neighbours enclose it, and the bonds of Na are left out.

S5, with 60 atoms in the cell that was calculated:
P1; a 6.371, b 9.387, c 17.591, α 92.2, β 97.5, γ 102.2
Na 0.523 0.532 0.616
Na 0.689 0.856 0.494
Na 0.087 0.325 0.220
Na 0.565 0.259 0.222
Na 0.002 0.530 0.507
Na 0.881 0.205 0.610
Na 0.343 0.189 0.498
Na 0.951 0.005 0.362
Na 0.248 0.882 0.610
Li 0.650 0.340 0.392
Li 0.124 0.997 0.178
Li 0.586 0.852 0.173
Li 0.454 0.008 0.387
Li 0.170 0.373 0.395
Li 0.285 0.697 0.400
Li 0.812 0.633 0.226
Li 0.790 0.649 0.384
Li 0.312 0.654 0.255
In 0.444 0.719 0.774
In 0.135 0.232 0.041
In 0.418 0.509 0.112
In 0.040 0.556 0.690
In 0.373 0.984 0.043
In 0.628 0.061 0.796
In 0.132 0.068 0.767
In 0.768 0.866 0.673
In 0.110 0.712 0.110
Ga 0.761 0.376 0.772
Ga 0.748 0.360 0.075
Ga 0.940 0.752 0.805
Ga 0.710 0.342 0.923
Ga 0.019 0.003 0.917
Ga 0.332 0.387 0.799
Ga 0.423 0.226 0.679
Ga 0.812 0.879 0.048
Ga 0.385 0.685 0.970
Cu 0.678 0.569 0.869
Cu 0.049 0.494 0.995
Cu 0.026 0.747 0.952
Cu 0.021 0.263 0.876
Cu 0.362 0.165 0.914
Cu 0.374 0.425 0.948
Cu 0.776 0.112 0.099
Cu 0.326 0.896 0.882
Cu 0.680 0.824 0.908
Cu 0.703 0.085 0.953
Cu 0.089 0.540 0.855
Cu 0.723 0.600 0.019
C 0.398 0.539 0.475
C 0.580 0.522 0.460
C 0.250 0.118 0.282
C 0.321 0.209 0.338
C 0.751 0.145 0.456
C 0.928 0.237 0.459
C 0.659 0.780 0.286
C 0.558 0.814 0.338
C 0.220 0.904 0.461
C 0.056 0.801 0.457
C 0.049 0.542 0.312
C 0.873 0.453 0.314
Na has 2 to 8 C at 2.52–3.14 Å; Li has 1 to 6 C at 2.08–2.55 Å; C–C contacts of 1.26 Å; Cu–Cu contacts of 2.46–2.50 Å; Ga–Cu contacts of 2.39–2.41 Å.
Volume 16.95 Å³/atom. Energy +1.6 meV/atom.
By those neighbours, the Na polyhedra share corners, edges and faces with one another and form sheets; the Li polyhedra share corners, edges and faces with one another and form sheets; no two In share an anion; no two Ga share an anion; no two Cu share an anion. All the bonds between cations and anions together form isolated groups and sheets.

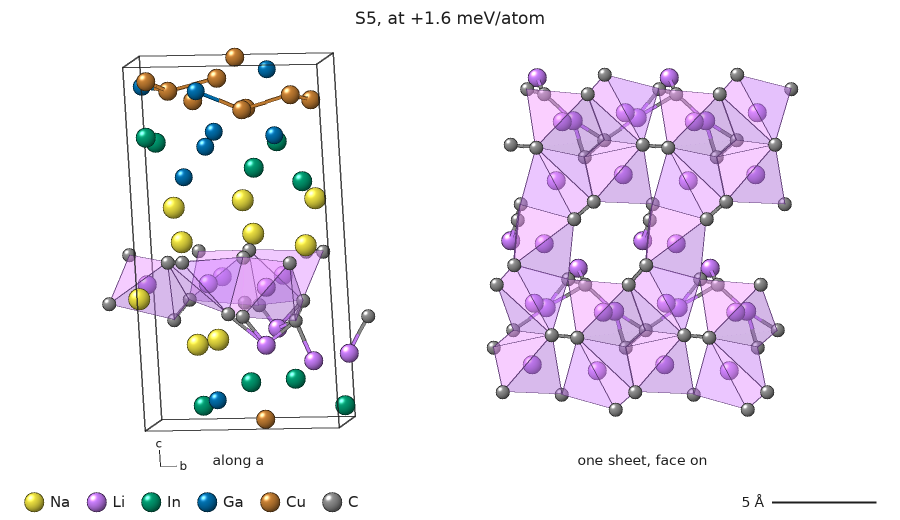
S5, at +1.6 meV/atom, seen along a (left) and as one sheet, face on (right), with its conventional cell outlined. Polyhedra are drawn round Li where four to nine neighbours enclose it, and the bonds of Na are left out.

S6, with 60 atoms in the cell that was calculated:
P1; a 6.340, b 9.423, c 17.566, α 92.2, β 96.7, γ 103.1
Na 0.536 0.531 0.618
Na 0.702 0.852 0.494
Na 0.068 0.315 0.216
Na 0.019 0.527 0.508
Na 0.905 0.206 0.610
Na 0.363 0.191 0.499
Na 0.532 0.946 0.210
Na 0.978 0.003 0.360
Na 0.254 0.881 0.609
Li 0.674 0.330 0.391
Li 0.114 0.013 0.166
Li 0.567 0.315 0.234
Li 0.472 0.008 0.391
Li 0.206 0.372 0.392
Li 0.287 0.696 0.400
Li 0.815 0.642 0.226
Li 0.796 0.640 0.385
Li 0.324 0.642 0.256
In 0.127 0.227 0.039
In 0.407 0.507 0.116
In 0.312 0.389 0.788
In 0.065 0.582 0.692
In 0.364 0.977 0.034
In 0.620 0.055 0.796
In 0.127 0.060 0.763
In 0.758 0.863 0.673
In 0.109 0.718 0.111
Ga 0.771 0.376 0.767
Ga 0.713 0.345 0.076
Ga 0.459 0.727 0.780
Ga 0.915 0.745 0.806
Ga 0.705 0.349 0.922
Ga 0.009 0.998 0.918
Ga 0.447 0.213 0.674
Ga 0.770 0.860 0.057
Ga 0.367 0.675 0.968
Cu 0.648 0.574 0.872
Cu 0.041 0.491 0.003
Cu 0.008 0.743 0.954
Cu 0.004 0.253 0.875
Cu 0.355 0.161 0.907
Cu 0.358 0.417 0.949
Cu 0.766 0.106 0.097
Cu 0.303 0.883 0.874
Cu 0.662 0.828 0.912
Cu 0.700 0.093 0.951
Cu 0.055 0.533 0.862
Cu 0.711 0.591 0.021
C 0.425 0.547 0.472
C 0.590 0.499 0.461
C 0.293 0.121 0.270
C 0.350 0.207 0.330
C 0.775 0.146 0.455
C 0.957 0.235 0.456
C 0.671 0.769 0.296
C 0.562 0.820 0.341
C 0.223 0.906 0.460
C 0.065 0.797 0.458
C 0.051 0.534 0.313
C 0.866 0.447 0.305
Na has 2 to 8 C at 2.53–3.07 Å; Li has 1 to 6 C at 2.10–2.59 Å (uncounted ones from 2.65); C–C contacts of 1.26 Å; Ga–Cu contacts of 2.39–2.41 Å; Cu–Cu contacts of 2.46–2.49 Å.
Volume 16.88 Å³/atom. Energy +1.7 meV/atom.
By those neighbours, the Na polyhedra share corners, edges and faces with one another and form sheets; the Li polyhedra share corners, edges and faces with one another and form sheets; no two In share an anion; no two Ga share an anion; no two Cu share an anion. All the bonds between cations and anions together form isolated groups and sheets.

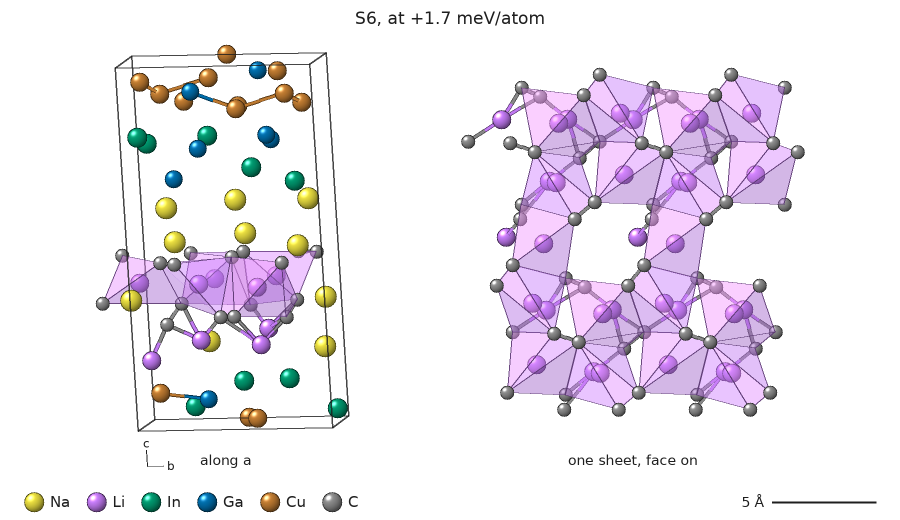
S6, at +1.7 meV/atom, seen along a (left) and as one sheet, face on (right), with its conventional cell outlined. Polyhedra are drawn round Li where four to nine neighbours enclose it, and the bonds of Na are left out.

S7, with 60 atoms in the cell that was calculated:
P1; a 6.374, b 9.395, c 17.507, α 91.7, β 96.6, γ 102.3
Na 0.476 0.521 0.620
Na 0.679 0.849 0.499
Na 0.098 0.329 0.222
Na 0.575 0.263 0.224
Na 0.986 0.528 0.510
Na 0.877 0.200 0.611
Na 0.337 0.184 0.499
Na 0.944 0.006 0.361
Na 0.246 0.877 0.610
Li 0.646 0.339 0.394
Li 0.141 0.992 0.185
Li 0.603 0.847 0.175
Li 0.450 0.004 0.389
Li 0.168 0.372 0.399
Li 0.278 0.696 0.402
Li 0.811 0.631 0.230
Li 0.780 0.647 0.386
Li 0.305 0.659 0.255
In 0.393 0.707 0.777
In 0.151 0.231 0.040
In 0.436 0.516 0.107
In 0.988 0.583 0.688
In 0.371 0.976 0.046
In 0.642 0.064 0.801
In 0.142 0.054 0.765
In 0.751 0.842 0.687
In 0.092 0.707 0.109
Ga 0.779 0.358 0.762
Ga 0.720 0.338 0.059
Ga 0.730 0.357 0.912
Ga 0.038 0.001 0.915
Ga 0.339 0.380 0.795
Ga 0.422 0.214 0.677
Ga 0.799 0.865 0.034
Ga 0.796 0.098 0.119
Ga 0.398 0.685 0.962
Cu 0.007 0.775 0.810
Cu 0.065 0.492 0.997
Cu 0.041 0.745 0.951
Cu 0.701 0.575 0.841
Cu 0.037 0.256 0.875
Cu 0.388 0.171 0.916
Cu 0.382 0.426 0.942
Cu 0.362 0.907 0.891
Cu 0.702 0.822 0.889
Cu 0.729 0.093 0.962
Cu 0.083 0.529 0.853
Cu 0.730 0.591 0.003
C 0.388 0.540 0.479
C 0.566 0.519 0.462
C 0.264 0.118 0.286
C 0.320 0.212 0.342
C 0.744 0.141 0.458
C 0.919 0.235 0.462
C 0.653 0.775 0.288
C 0.551 0.812 0.340
C 0.208 0.901 0.462
C 0.042 0.799 0.459
C 0.048 0.541 0.313
C 0.871 0.452 0.316
Na has 2 to 8 C at 2.50–3.14 Å; Li has 1 to 6 C at 2.08–2.59 Å; C–C contacts of 1.26 Å; Cu–Cu contacts of 2.43–2.49 Å; Ga–Cu contacts of 2.41 Å.
Volume 16.93 Å³/atom. Energy +2.0 meV/atom.
By those neighbours, the Na polyhedra share corners, edges and faces with one another and form sheets; the Li polyhedra share corners, edges and faces with one another and form sheets; no two In share an anion; no two Ga share an anion; no two Cu share an anion. All the bonds between cations and anions together form isolated groups and sheets.

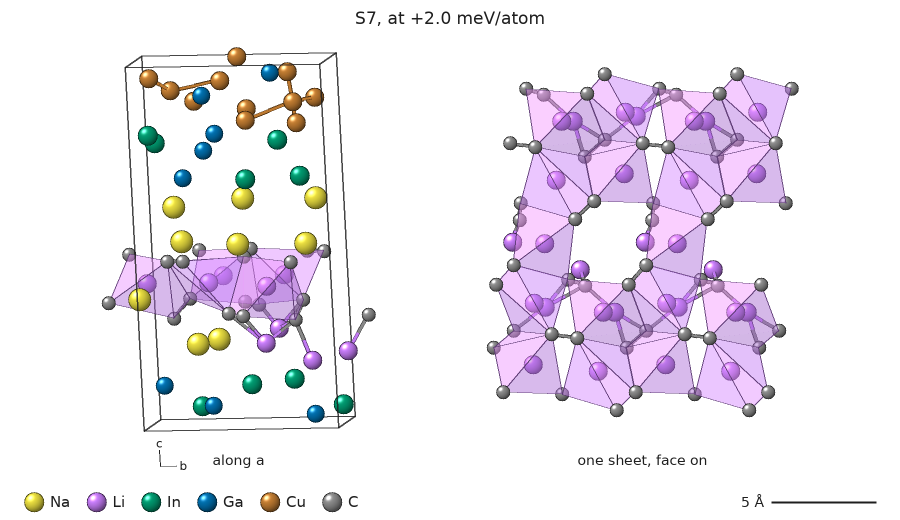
S7, at +2.0 meV/atom, seen along a (left) and as one sheet, face on (right), with its conventional cell outlined. Polyhedra are drawn round Li where four to nine neighbours enclose it, and the bonds of Na are left out.

S8, with 60 atoms in the cell that was calculated:
P1; a 6.317, b 9.548, c 17.490, α 91.7, β 96.5, γ 104.2
Na 0.586 0.547 0.613
Na 0.697 0.864 0.491
Na 0.042 0.317 0.208
Na 0.033 0.521 0.505
Na 0.884 0.203 0.603
Na 0.352 0.192 0.493
Na 0.544 0.962 0.209
Na 0.982 0.005 0.356
Na 0.215 0.870 0.612
Li 0.677 0.329 0.390
Li 0.153 0.034 0.153
Li 0.552 0.336 0.240
Li 0.471 0.012 0.387
Li 0.215 0.377 0.387
Li 0.286 0.704 0.397
Li 0.824 0.654 0.225
Li 0.786 0.644 0.386
Li 0.326 0.651 0.255
In 0.620 0.290 0.074
In 0.936 0.736 0.792
In 0.403 0.515 0.119
In 0.117 0.527 0.693
In 0.408 0.224 0.672
In 0.620 0.061 0.796
In 0.116 0.062 0.778
In 0.732 0.886 0.671
In 0.127 0.731 0.107
Ga 0.756 0.389 0.772
Ga 0.449 0.735 0.782
Ga 0.103 0.247 0.038
Ga 0.713 0.357 0.923
Ga 0.021 0.996 0.953
Ga 0.320 0.371 0.807
Ga 0.399 0.959 0.030
Ga 0.743 0.822 0.068
Ga 0.373 0.675 0.966
Cu 0.628 0.575 0.871
Cu 0.048 0.492 0.007
Cu 0.000 0.729 0.949
Cu 0.001 0.247 0.881
Cu 0.348 0.163 0.922
Cu 0.356 0.414 0.956
Cu 0.796 0.076 0.086
Cu 0.310 0.897 0.881
Cu 0.672 0.833 0.911
Cu 0.691 0.093 0.946
Cu 0.080 0.521 0.861
Cu 0.715 0.576 0.023
C 0.446 0.561 0.463
C 0.588 0.489 0.461
C 0.299 0.127 0.265
C 0.346 0.208 0.326
C 0.779 0.146 0.449
C 0.959 0.239 0.450
C 0.676 0.776 0.295
C 0.562 0.829 0.337
C 0.218 0.907 0.458
C 0.062 0.796 0.459
C 0.050 0.541 0.310
C 0.862 0.455 0.303
Na has 2 to 8 C at 2.55–3.15 Å; Li has 1 to 7 C at 2.11–2.63 Å (uncounted ones from 2.67); C–C contacts of 1.26 Å; Cu–Cu contacts of 2.42–2.49 Å; Ga–Cu contacts of 2.37–2.41 Å; In–Cu contacts of 2.56 Å.
Volume 16.91 Å³/atom. Energy +2.0 meV/atom.
By those neighbours, the Na polyhedra share corners, edges and faces with one another and form sheets; the Li polyhedra share corners, edges and faces with one another and form sheets; no two In share an anion; no two Ga share an anion; no two Cu share an anion. All the bonds between cations and anions together form isolated groups and sheets.

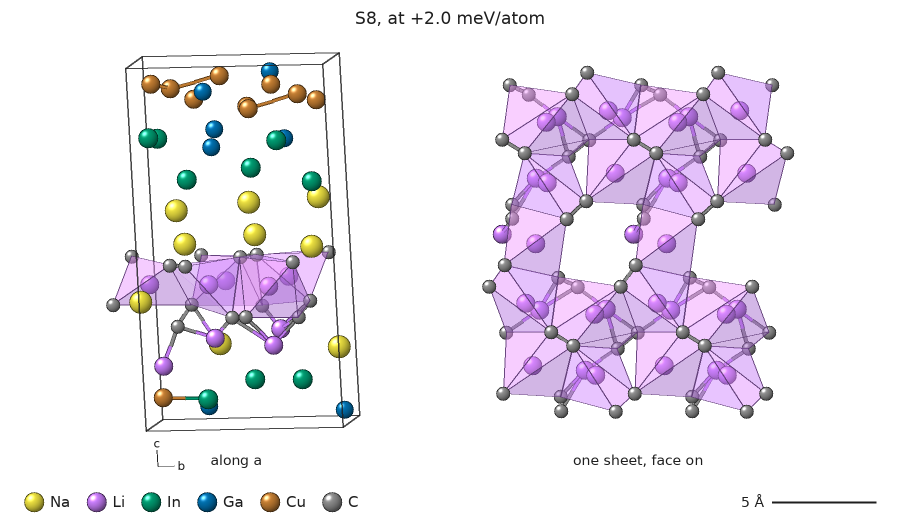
S8, at +2.0 meV/atom, seen along a (left) and as one sheet, face on (right), with its conventional cell outlined. Polyhedra are drawn round Li where four to nine neighbours enclose it, and the bonds of Na are left out.

S9, with 60 atoms in the cell that was calculated:
P1; a 6.347, b 9.358, c 17.657, α 92.2, β 96.9, γ 102.4
Na 0.492 0.525 0.618
Na 0.685 0.857 0.495
Na 0.097 0.327 0.223
Na 0.573 0.265 0.225
Na 0.991 0.533 0.510
Na 0.882 0.204 0.611
Na 0.340 0.187 0.498
Na 0.946 0.008 0.360
Na 0.254 0.882 0.607
Li 0.648 0.340 0.393
Li 0.138 0.991 0.184
Li 0.592 0.847 0.175
Li 0.451 0.007 0.387
Li 0.171 0.374 0.398
Li 0.281 0.698 0.401
Li 0.813 0.631 0.228
Li 0.782 0.648 0.385
Li 0.308 0.656 0.255
In 0.430 0.711 0.773
In 0.145 0.228 0.039
In 0.428 0.508 0.109
In 0.006 0.590 0.691
In 0.366 0.973 0.042
In 0.641 0.060 0.801
In 0.142 0.053 0.766
In 0.764 0.856 0.675
In 0.101 0.705 0.109
Ga 0.780 0.368 0.766
Ga 0.723 0.339 0.061
Ga 0.721 0.344 0.913
Ga 0.027 0.999 0.914
Ga 0.338 0.381 0.796
Ga 0.426 0.218 0.678
Ga 0.806 0.867 0.040
Ga 0.786 0.099 0.121
Ga 0.392 0.682 0.965
Cu 0.965 0.772 0.808
Cu 0.058 0.488 0.994
Cu 0.031 0.742 0.951
Cu 0.695 0.571 0.858
Cu 0.036 0.259 0.874
Cu 0.378 0.162 0.915
Cu 0.383 0.422 0.943
Cu 0.337 0.894 0.884
Cu 0.689 0.823 0.899
Cu 0.721 0.089 0.963
Cu 0.096 0.540 0.852
Cu 0.727 0.591 0.011
C 0.391 0.543 0.478
C 0.568 0.520 0.460
C 0.263 0.117 0.285
C 0.319 0.212 0.340
C 0.747 0.145 0.457
C 0.924 0.239 0.461
C 0.656 0.776 0.287
C 0.555 0.813 0.339
C 0.212 0.904 0.460
C 0.046 0.801 0.456
C 0.050 0.542 0.312
C 0.872 0.453 0.315
Na has 2 to 8 C at 2.50–3.12 Å; Li has 1 to 6 C at 2.08–2.58 Å (uncounted ones from 2.68); C–C contacts of 1.26 Å; Cu–Cu contacts of 2.45–2.50 Å; Ga–Cu contacts of 2.39–2.41 Å.
Volume 16.91 Å³/atom. Energy +2.3 meV/atom.
By those neighbours, the Na polyhedra share corners, edges and faces with one another and form sheets; the Li polyhedra share corners, edges and faces with one another and form sheets; no two In share an anion; no two Ga share an anion; no two Cu share an anion. All the bonds between cations and anions together form isolated groups and sheets.

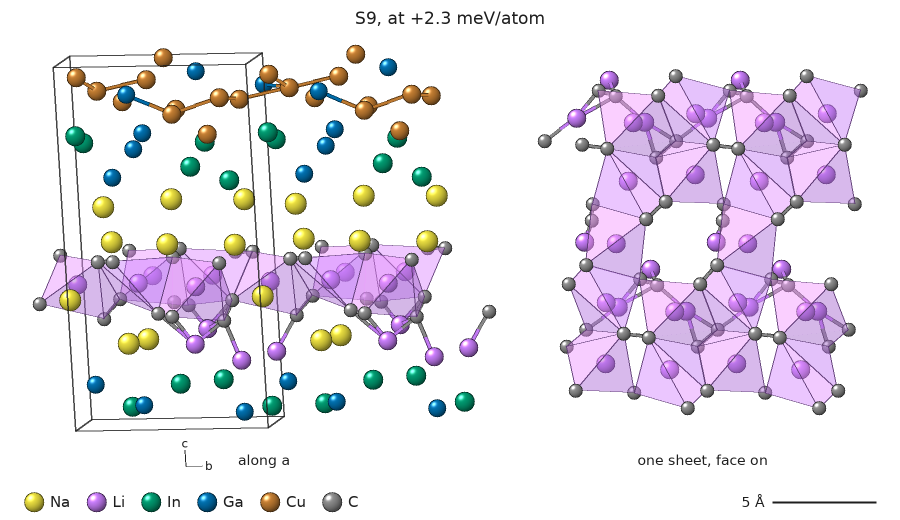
S9, at +2.3 meV/atom, seen along a (left) and as one sheet, face on (right), with its conventional cell outlined. Polyhedra are drawn round Li where four to nine neighbours enclose it, and the bonds of Na are left out.

S10, with 60 atoms in the cell that was calculated:
P1; a 6.371, b 9.422, c 17.519, α 92.0, β 97.8, γ 101.4
Na 0.564 0.540 0.617
Na 0.691 0.859 0.494
Na 0.071 0.326 0.216
Na 0.562 0.260 0.221
Na 0.015 0.525 0.509
Na 0.867 0.197 0.605
Na 0.335 0.189 0.497
Na 0.951 0.004 0.360
Na 0.234 0.878 0.611
Li 0.647 0.342 0.391
Li 0.121 0.999 0.180
Li 0.593 0.854 0.175
Li 0.453 0.008 0.386
Li 0.164 0.371 0.393
Li 0.290 0.694 0.401
Li 0.816 0.634 0.227
Li 0.799 0.650 0.386
Li 0.318 0.649 0.257
In 0.443 0.723 0.773
In 0.127 0.224 0.047
In 0.425 0.508 0.114
In 0.083 0.512 0.692
In 0.371 0.973 0.043
In 0.633 0.072 0.801
In 0.137 0.073 0.768
In 0.757 0.881 0.676
In 0.113 0.714 0.112
Ga 0.025 0.485 0.986
Ga 0.760 0.380 0.773
Ga 0.661 0.312 0.049
Ga 0.949 0.750 0.799
Ga 0.022 0.005 0.918
Ga 0.357 0.384 0.809
Ga 0.414 0.234 0.677
Ga 0.810 0.875 0.047
Ga 0.401 0.689 0.965
Cu 0.691 0.577 0.871
Cu 0.031 0.747 0.951
Cu 0.693 0.334 0.909
Cu 0.027 0.266 0.878
Cu 0.361 0.166 0.923
Cu 0.379 0.426 0.954
Cu 0.771 0.102 0.103
Cu 0.326 0.899 0.880
Cu 0.688 0.832 0.903
Cu 0.708 0.088 0.955
Cu 0.101 0.541 0.852
Cu 0.728 0.598 0.023
C 0.403 0.529 0.473
C 0.595 0.528 0.464
C 0.250 0.119 0.283
C 0.321 0.212 0.338
C 0.749 0.143 0.453
C 0.923 0.236 0.456
C 0.661 0.778 0.287
C 0.559 0.811 0.339
C 0.223 0.905 0.461
C 0.064 0.800 0.459
C 0.050 0.542 0.311
C 0.873 0.455 0.313
Na has 2 to 8 C at 2.55–3.19 Å (uncounted ones from 3.26); Li has 1 to 6 C at 2.07–2.54 Å; C–C contacts of 1.26 Å; Cu–Cu contacts of 2.41–2.50 Å; Ga–Cu contacts of 2.37–2.41 Å.
Volume 16.99 Å³/atom. Energy +2.4 meV/atom.
By those neighbours, the Na polyhedra share corners, edges and faces with one another and form sheets; the Li polyhedra share corners, edges and faces with one another and form sheets; no two In share an anion; no two Ga share an anion; no two Cu share an anion. All the bonds between cations and anions together form isolated groups and sheets.

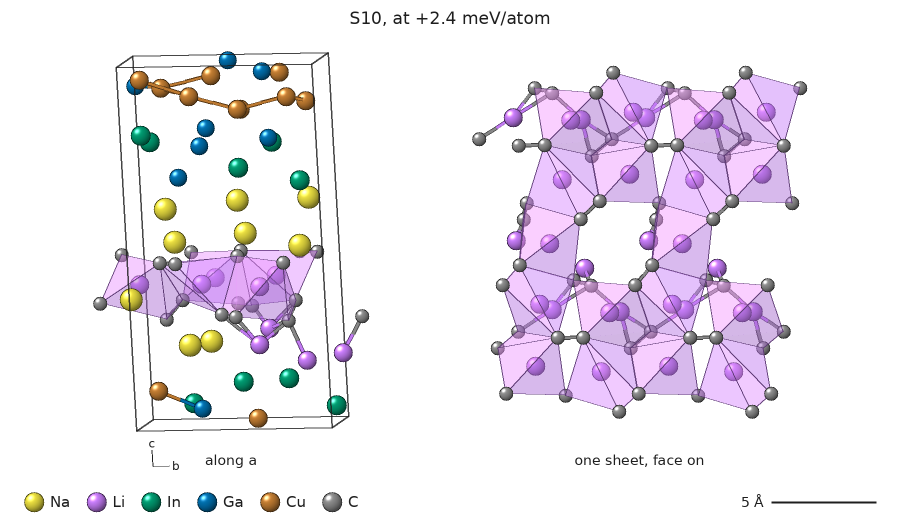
S10, at +2.4 meV/atom, seen along a (left) and as one sheet, face on (right), with its conventional cell outlined. Polyhedra are drawn round Li where four to nine neighbours enclose it, and the bonds of Na are left out.

S11, with 60 atoms in the cell that was calculated:
P1; a 6.386, b 9.407, c 17.522, α 92.5, β 95.4, γ 102.1
Na 0.485 0.525 0.616
Na 0.092 0.343 0.220
Na 0.581 0.318 0.223
Na 0.898 0.231 0.609
Na 0.752 0.890 0.495
Na 0.342 0.185 0.493
Na 0.965 0.018 0.351
Na 0.282 0.891 0.607
Na 0.788 0.685 0.227
Li 0.646 0.345 0.396
Li 0.943 0.611 0.533
Li 0.098 0.029 0.163
Li 0.469 0.974 0.207
Li 0.458 0.011 0.377
Li 0.152 0.362 0.400
Li 0.331 0.668 0.408
Li 0.827 0.649 0.398
Li 0.297 0.682 0.252
In 0.318 0.390 0.782
In 0.403 0.749 0.764
In 0.126 0.250 0.036
In 0.408 0.536 0.103
In 0.999 0.577 0.691
In 0.357 0.001 0.035
In 0.665 0.087 0.795
In 0.793 0.866 0.678
In 0.098 0.739 0.102
Ga 0.721 0.610 0.822
Ga 0.698 0.363 0.051
Ga 0.719 0.382 0.904
Ga 0.033 0.023 0.905
Ga 0.438 0.206 0.672
Ga 0.780 0.886 0.034
Ga 0.759 0.126 0.113
Ga 0.172 0.059 0.763
Ga 0.384 0.704 0.954
Cu 0.048 0.514 0.993
Cu 0.032 0.769 0.945
Cu 0.028 0.805 0.804
Cu 0.026 0.278 0.876
Cu 0.380 0.194 0.905
Cu 0.371 0.442 0.944
Cu 0.754 0.367 0.761
Cu 0.368 0.932 0.884
Cu 0.699 0.841 0.888
Cu 0.716 0.112 0.956
Cu 0.080 0.548 0.851
Cu 0.717 0.618 0.001
C 0.433 0.482 0.465
C 0.629 0.537 0.482
C 0.284 0.121 0.267
C 0.320 0.210 0.325
C 0.730 0.147 0.450
C 0.928 0.205 0.458
C 0.572 0.856 0.293
C 0.633 0.789 0.349
C 0.223 0.893 0.448
C 0.107 0.784 0.473
C 0.062 0.551 0.314
C 0.885 0.465 0.321
Na has 2 to 7 C at 2.56–3.06 Å; Li has 1 to 6 C at 2.06–2.63 Å (uncounted ones from 2.60); C–C contacts of 1.25–1.26 Å; Cu–Cu contacts of 2.42–2.51 Å.
Volume 17.04 Å³/atom. Energy +2.6 meV/atom.
By those neighbours, the Na polyhedra share corners, edges and faces with one another and form sheets; the Li polyhedra share corners and edges with one another and form sheets; no two In share an anion; no two Ga share an anion; no two Cu share an anion. All the bonds between cations and anions together form isolated groups and sheets.

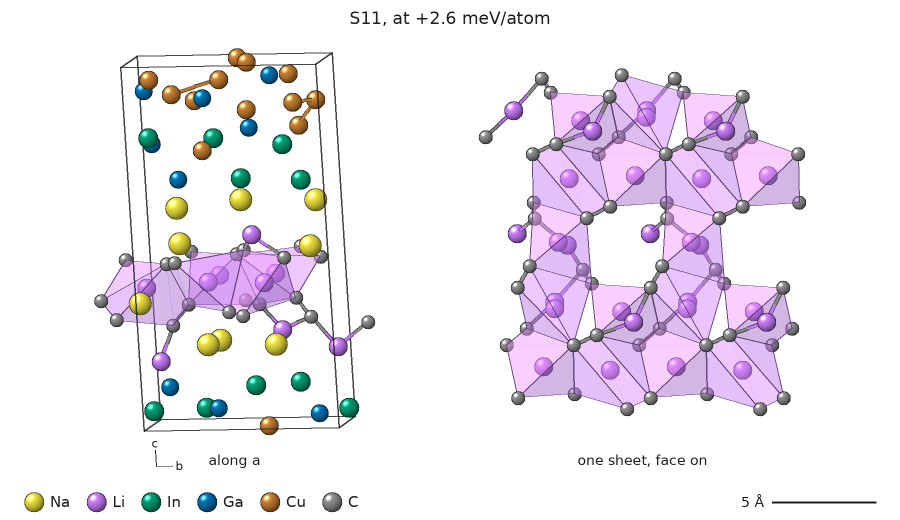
S11, at +2.6 meV/atom, seen along a (left) and as one sheet, face on (right), with its conventional cell outlined. Polyhedra are drawn round Li where four to nine neighbours enclose it, and the bonds of Na are left out.

S12, with 60 atoms in the cell that was calculated:
P1; a 6.398, b 9.491, c 17.431, α 91.8, β 97.4, γ 101.7
Na 0.629 0.571 0.619
Na 0.631 0.370 0.414
Na 0.088 0.336 0.226
Na 0.575 0.281 0.235
Na 0.802 0.190 0.616
Na 0.687 0.877 0.502
Na 0.268 0.157 0.503
Na 0.938 0.005 0.353
Na 0.214 0.844 0.612
Li 0.133 0.430 0.542
Li 0.168 0.008 0.186
Li 0.606 0.831 0.164
Li 0.467 0.010 0.387
Li 0.138 0.378 0.401
Li 0.302 0.705 0.407
Li 0.814 0.634 0.230
Li 0.805 0.684 0.398
Li 0.313 0.668 0.258
In 0.703 0.343 0.053
In 0.430 0.727 0.771
In 0.135 0.238 0.044
In 0.406 0.514 0.114
In 0.113 0.487 0.697
In 0.356 0.988 0.038
In 0.647 0.082 0.804
In 0.148 0.082 0.767
In 0.109 0.723 0.111
Ga 0.743 0.395 0.763
Ga 0.965 0.781 0.800
Ga 0.058 0.296 0.878
Ga 0.704 0.587 0.882
Ga 0.377 0.267 0.674
Ga 0.837 0.903 0.036
Ga 0.770 0.102 0.128
Ga 0.755 0.895 0.688
Ga 0.390 0.702 0.969
Cu 0.710 0.337 0.900
Cu 0.042 0.506 0.989
Cu 0.030 0.762 0.950
Cu 0.383 0.401 0.810
Cu 0.370 0.181 0.915
Cu 0.398 0.444 0.954
Cu 0.023 0.023 0.915
Cu 0.329 0.912 0.880
Cu 0.684 0.844 0.897
Cu 0.705 0.098 0.963
Cu 0.104 0.560 0.851
Cu 0.726 0.629 0.031
C 0.388 0.521 0.485
C 0.561 0.596 0.469
C 0.267 0.130 0.290
C 0.282 0.214 0.349
C 0.769 0.144 0.457
C 0.919 0.250 0.480
C 0.660 0.781 0.283
C 0.561 0.826 0.333
C 0.068 0.841 0.461
C 0.264 0.902 0.470
C 0.059 0.558 0.318
C 0.882 0.470 0.316
Na has 2 to 7 C at 2.46–3.05 Å (uncounted ones from 3.03); Li has 1 to 6 C at 2.08–2.53 Å (uncounted ones from 2.61); C–C contacts of 1.26 Å; Ga–Cu contacts of 2.40–2.41 Å; Cu–Cu contacts of 2.41–2.51 Å.
Volume 17.10 Å³/atom. Energy +2.8 meV/atom.
By those neighbours, the Na polyhedra share corners, edges and faces with one another and form sheets; the Li polyhedra share corners and edges with one another and form sheets; no two In share an anion; no two Ga share an anion; no two Cu share an anion. All the bonds between cations and anions together form isolated groups and sheets.

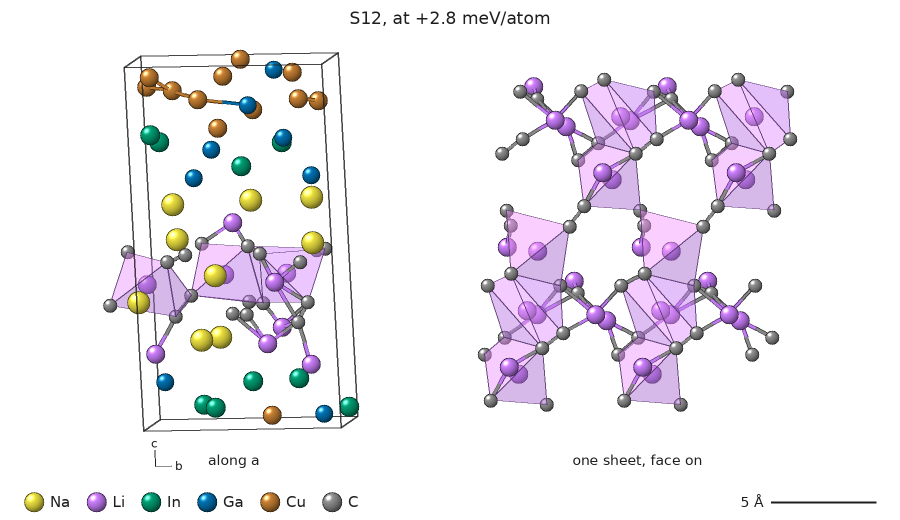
S12, at +2.8 meV/atom, seen along a (left) and as one sheet, face on (right), with its conventional cell outlined. Polyhedra are drawn round Li where four to nine neighbours enclose it, and the bonds of Na are left out.

S13, with 60 atoms in the cell that was calculated:
P1; a 6.354, b 9.441, c 17.511, α 92.1, β 97.0, γ 102.4
Na 0.501 0.539 0.620
Na 0.981 0.539 0.511
Na 0.084 0.335 0.226
Na 0.559 0.271 0.229
Na 0.861 0.211 0.613
Na 0.669 0.865 0.500
Na 0.319 0.192 0.500
Na 0.929 0.013 0.361
Na 0.216 0.887 0.610
Li 0.636 0.349 0.397
Li 0.130 0.003 0.185
Li 0.602 0.839 0.167
Li 0.439 0.013 0.389
Li 0.157 0.383 0.400
Li 0.268 0.706 0.402
Li 0.790 0.632 0.230
Li 0.765 0.658 0.387
Li 0.286 0.673 0.255
In 0.722 0.366 0.069
In 0.407 0.740 0.762
In 0.127 0.243 0.041
In 0.399 0.529 0.106
In 0.996 0.556 0.692
In 0.346 0.978 0.039
In 0.651 0.087 0.793
In 0.118 0.073 0.764
In 0.069 0.722 0.109
Ga 0.960 0.780 0.802
Ga 0.729 0.378 0.910
Ga 0.368 0.187 0.916
Ga 0.322 0.409 0.789
Ga 0.409 0.229 0.678
Ga 0.805 0.896 0.025
Ga 0.766 0.101 0.120
Ga 0.754 0.871 0.678
Ga 0.382 0.703 0.949
Cu 0.666 0.595 0.853
Cu 0.057 0.518 0.993
Cu 0.022 0.763 0.945
Cu 0.718 0.378 0.767
Cu 0.028 0.277 0.872
Cu 0.374 0.444 0.940
Cu 0.023 0.024 0.916
Cu 0.332 0.926 0.878
Cu 0.681 0.853 0.884
Cu 0.710 0.113 0.957
Cu 0.058 0.543 0.849
Cu 0.712 0.619 0.006
C 0.380 0.553 0.479
C 0.559 0.528 0.465
C 0.248 0.127 0.288
C 0.306 0.221 0.343
C 0.735 0.150 0.458
C 0.908 0.246 0.462
C 0.637 0.784 0.286
C 0.541 0.819 0.340
C 0.199 0.910 0.462
C 0.032 0.810 0.459
C 0.034 0.551 0.314
C 0.858 0.462 0.318
Na has 2 to 8 C at 2.50–3.13 Å; Li has 1 to 6 C at 2.08–2.60 Å; C–C contacts of 1.26 Å; Ga–Cu contacts of 2.40–2.41 Å; Cu–Cu contacts of 2.40–2.50 Å.
Volume 16.94 Å³/atom. Energy +2.9 meV/atom.
By those neighbours, the Na polyhedra share corners, edges and faces with one another and form sheets; the Li polyhedra share corners, edges and faces with one another and form sheets; no two In share an anion; no two Ga share an anion; no two Cu share an anion. All the bonds between cations and anions together form isolated groups and sheets.

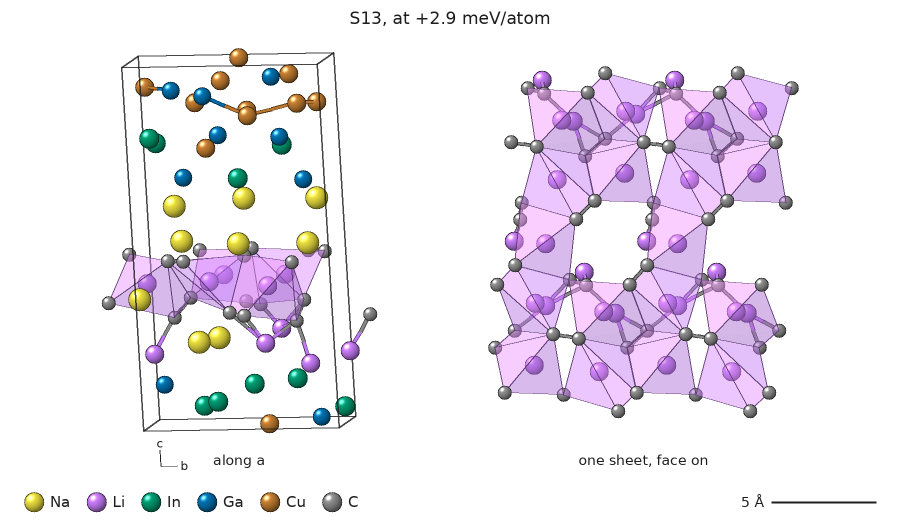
S13, at +2.9 meV/atom, seen along a (left) and as one sheet, face on (right), with its conventional cell outlined. Polyhedra are drawn round Li where four to nine neighbours enclose it, and the bonds of Na are left out.

S14, with 60 atoms in the cell that was calculated:
P1; a 6.352, b 9.421, c 17.535, α 91.9, β 97.4, γ 101.8
Na 0.527 0.553 0.619
Na 0.990 0.536 0.510
Na 0.075 0.336 0.221
Na 0.555 0.279 0.226
Na 0.870 0.205 0.605
Na 0.667 0.869 0.496
Na 0.327 0.193 0.492
Na 0.931 0.013 0.357
Na 0.201 0.884 0.608
Li 0.638 0.353 0.393
Li 0.121 0.007 0.182
Li 0.586 0.846 0.164
Li 0.441 0.013 0.383
Li 0.156 0.384 0.396
Li 0.274 0.705 0.400
Li 0.797 0.638 0.226
Li 0.774 0.661 0.386
Li 0.297 0.665 0.254
In 0.413 0.745 0.762
In 0.113 0.243 0.032
In 0.397 0.515 0.110
In 0.020 0.534 0.693
In 0.417 0.227 0.673
In 0.333 0.991 0.036
In 0.641 0.084 0.804
In 0.113 0.080 0.769
In 0.090 0.724 0.109
Ga 0.679 0.594 0.865
Ga 0.714 0.364 0.064
Ga 0.955 0.781 0.795
Ga 0.705 0.347 0.916
Ga 0.326 0.401 0.796
Ga 0.819 0.899 0.032
Ga 0.751 0.112 0.117
Ga 0.742 0.891 0.678
Ga 0.371 0.703 0.967
Cu 0.034 0.510 0.992
Cu 0.010 0.762 0.945
Cu 0.732 0.385 0.776
Cu 0.025 0.287 0.872
Cu 0.353 0.183 0.912
Cu 0.372 0.443 0.947
Cu 0.004 0.024 0.914
Cu 0.312 0.914 0.878
Cu 0.663 0.845 0.894
Cu 0.684 0.097 0.963
Cu 0.079 0.556 0.851
Cu 0.709 0.620 0.019
C 0.384 0.548 0.477
C 0.568 0.534 0.463
C 0.245 0.129 0.284
C 0.309 0.224 0.339
C 0.737 0.151 0.452
C 0.909 0.246 0.456
C 0.641 0.787 0.282
C 0.546 0.818 0.337
C 0.206 0.910 0.458
C 0.040 0.811 0.458
C 0.037 0.553 0.311
C 0.860 0.466 0.315
Na has 2 to 8 C at 2.53–3.17 Å; Li has 1 to 6 C at 2.08–2.58 Å; C–C contacts of 1.26 Å; Cu–Cu contacts of 2.42–2.51 Å.
Volume 16.95 Å³/atom. Energy +2.9 meV/atom.
By those neighbours, the Na polyhedra share corners, edges and faces with one another and form sheets; the Li polyhedra share corners, edges and faces with one another and form sheets; no two In share an anion; no two Ga share an anion; no two Cu share an anion. All the bonds between cations and anions together form isolated groups and sheets.

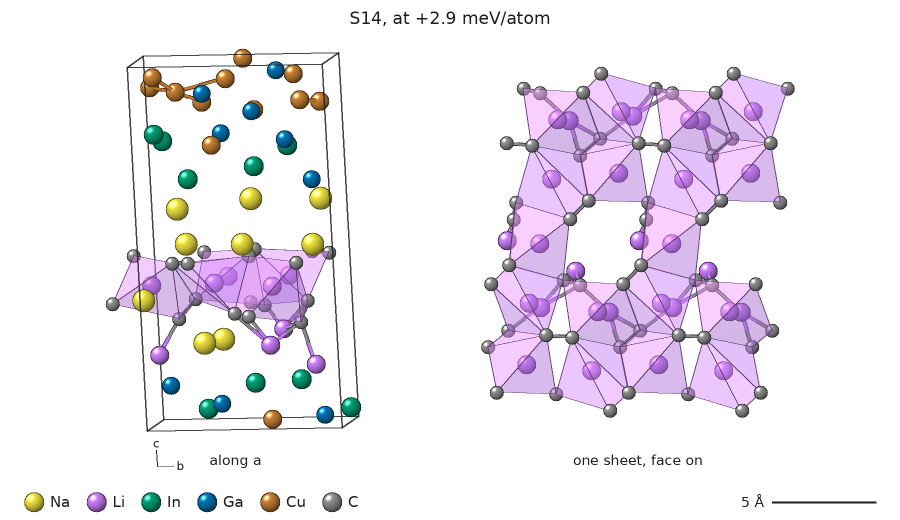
S14, at +2.9 meV/atom, seen along a (left) and as one sheet, face on (right), with its conventional cell outlined. Polyhedra are drawn round Li where four to nine neighbours enclose it, and the bonds of Na are left out.

S15, with 60 atoms in the cell that was calculated:
P1; a 6.338, b 9.379, c 17.597, α 92.1, β 96.7, γ 101.6
Na 0.476 0.521 0.621
Na 0.684 0.854 0.496
Na 0.103 0.329 0.224
Na 0.580 0.259 0.226
Na 0.988 0.532 0.510
Na 0.876 0.196 0.609
Na 0.341 0.185 0.498
Na 0.947 0.006 0.360
Na 0.245 0.881 0.607
Li 0.647 0.343 0.393
Li 0.148 0.994 0.185
Li 0.619 0.839 0.169
Li 0.454 0.005 0.387
Li 0.166 0.373 0.399
Li 0.288 0.694 0.401
Li 0.807 0.624 0.228
Li 0.787 0.650 0.384
Li 0.303 0.666 0.253
In 0.398 0.720 0.771
In 0.157 0.230 0.040
In 0.418 0.515 0.110
In 0.986 0.582 0.689
In 0.382 0.974 0.046
In 0.637 0.059 0.803
In 0.134 0.053 0.768
In 0.756 0.852 0.679
In 0.084 0.718 0.107
Ga 0.792 0.352 0.765
Ga 0.737 0.344 0.069
Ga 0.708 0.582 0.853
Ga 0.723 0.344 0.919
Ga 0.030 0.999 0.921
Ga 0.332 0.379 0.794
Ga 0.425 0.213 0.680
Ga 0.805 0.097 0.116
Ga 0.398 0.689 0.969
Cu 0.992 0.776 0.809
Cu 0.061 0.491 0.996
Cu 0.028 0.741 0.951
Cu 0.035 0.259 0.876
Cu 0.376 0.166 0.913
Cu 0.381 0.426 0.943
Cu 0.788 0.867 0.035
Cu 0.344 0.900 0.890
Cu 0.690 0.827 0.894
Cu 0.720 0.090 0.964
Cu 0.096 0.536 0.853
Cu 0.725 0.589 0.013
C 0.387 0.535 0.480
C 0.569 0.528 0.460
C 0.268 0.118 0.287
C 0.322 0.213 0.342
C 0.745 0.144 0.457
C 0.919 0.238 0.461
C 0.653 0.777 0.285
C 0.559 0.811 0.339
C 0.216 0.903 0.461
C 0.051 0.801 0.457
C 0.051 0.544 0.313
C 0.875 0.454 0.316
Na has 2 to 8 C at 2.49–3.09 Å (uncounted ones from 3.18); Li has 1 to 6 C at 2.08–2.54 Å; C–C contacts of 1.26 Å; Cu–Cu contacts of 2.42–2.50 Å; Ga–Cu contacts of 2.40–2.41 Å.
Volume 16.93 Å³/atom. Energy +3.0 meV/atom.
By those neighbours, the Na polyhedra share corners, edges and faces with one another and form sheets; the Li polyhedra share corners, edges and faces with one another and form sheets; no two In share an anion; no two Ga share an anion; no two Cu share an anion. All the bonds between cations and anions together form isolated groups and sheets.

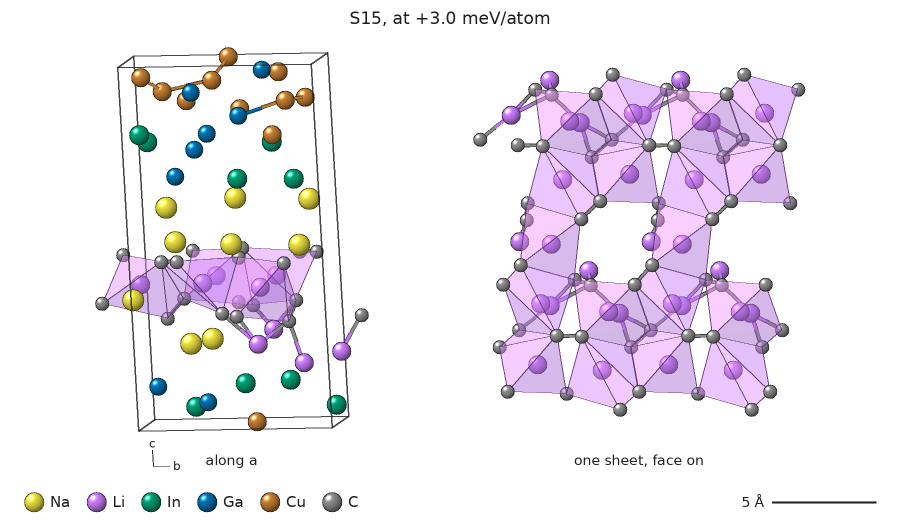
S15, at +3.0 meV/atom, seen along a (left) and as one sheet, face on (right), with its conventional cell outlined. Polyhedra are drawn round Li where four to nine neighbours enclose it, and the bonds of Na are left out.

S16, with 60 atoms in the cell that was calculated:
P1; a 6.376, b 9.399, c 17.442, α 91.8, β 97.6, γ 100.7
Na 0.541 0.550 0.620
Na 0.998 0.542 0.510
Na 0.074 0.345 0.222
Na 0.556 0.299 0.234
Na 0.855 0.210 0.609
Na 0.681 0.876 0.498
Na 0.316 0.197 0.498
Na 0.930 0.018 0.355
Na 0.219 0.891 0.610
Li 0.630 0.362 0.399
Li 0.152 0.008 0.184
Li 0.578 0.825 0.160
Li 0.444 0.019 0.386
Li 0.144 0.384 0.398
Li 0.288 0.707 0.403
Li 0.800 0.641 0.227
Li 0.785 0.670 0.389
Li 0.296 0.670 0.256
In 0.420 0.739 0.763
In 0.115 0.239 0.041
In 0.400 0.511 0.108
In 0.041 0.535 0.691
In 0.322 0.980 0.032
In 0.736 0.112 0.126
In 0.625 0.082 0.800
In 0.119 0.077 0.764
In 0.085 0.716 0.107
Ga 0.697 0.587 0.872
Ga 0.677 0.345 0.038
Ga 0.947 0.778 0.793
Ga 0.022 0.291 0.875
Ga 0.354 0.405 0.794
Ga 0.417 0.233 0.678
Ga 0.811 0.896 0.032
Ga 0.740 0.897 0.678
Ga 0.369 0.698 0.965
Cu 0.017 0.500 0.986
Cu 0.009 0.760 0.945
Cu 0.744 0.384 0.765
Cu 0.675 0.337 0.897
Cu 0.341 0.176 0.913
Cu 0.372 0.440 0.946
Cu 0.995 0.020 0.910
Cu 0.304 0.907 0.875
Cu 0.661 0.842 0.893
Cu 0.681 0.098 0.960
Cu 0.089 0.557 0.848
Cu 0.706 0.618 0.021
C 0.387 0.535 0.476
C 0.583 0.554 0.468
C 0.251 0.135 0.287
C 0.308 0.230 0.342
C 0.735 0.154 0.455
C 0.904 0.250 0.459
C 0.637 0.788 0.282
C 0.549 0.821 0.339
C 0.214 0.917 0.461
C 0.052 0.817 0.459
C 0.040 0.559 0.314
C 0.863 0.476 0.319
Na has 2 to 8 C at 2.54–3.06 Å; Li has 1 to 6 C at 2.08–2.56 Å; C–C contacts of 1.26 Å; Cu–Cu contacts of 2.40–2.51 Å; Ga–Cu contacts of 2.39–2.41 Å.
Volume 16.94 Å³/atom. Energy +3.0 meV/atom.
By those neighbours, the Na polyhedra share corners, edges and faces with one another and form sheets; the Li polyhedra share corners, edges and faces with one another and form sheets; no two In share an anion; no two Ga share an anion; no two Cu share an anion. All the bonds between cations and anions together form isolated groups and sheets.

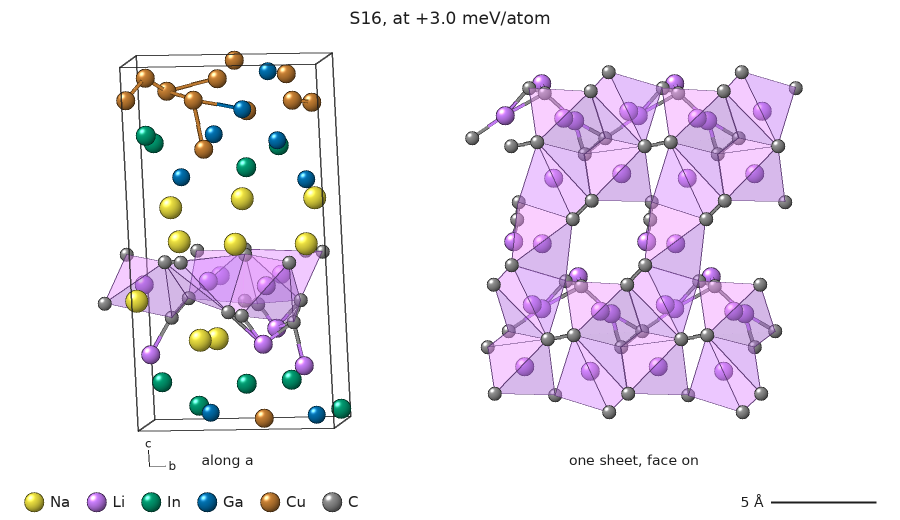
S16, at +3.0 meV/atom, seen along a (left) and as one sheet, face on (right), with its conventional cell outlined. Polyhedra are drawn round Li where four to nine neighbours enclose it, and the bonds of Na are left out.

S17, with 60 atoms in the cell that was calculated:
P1; a 6.338, b 9.360, c 17.750, α 93.4, β 96.1, γ 101.9
Na 0.505 0.543 0.616
Na 0.086 0.339 0.219
Na 0.576 0.315 0.224
Na 0.903 0.239 0.600
Na 0.759 0.897 0.490
Na 0.341 0.185 0.487
Na 0.961 0.017 0.347
Na 0.299 0.889 0.605
Na 0.787 0.681 0.225
Li 0.648 0.346 0.394
Li 0.951 0.624 0.537
Li 0.097 0.024 0.161
Li 0.466 0.967 0.205
Li 0.454 0.007 0.373
Li 0.154 0.366 0.397
Li 0.331 0.669 0.407
Li 0.825 0.647 0.398
Li 0.299 0.675 0.252
In 0.301 0.401 0.784
In 0.123 0.238 0.034
In 0.393 0.520 0.105
In 0.063 0.633 0.701
In 0.424 0.210 0.668
In 0.349 0.983 0.026
In 0.621 0.066 0.798
In 0.795 0.885 0.668
In 0.099 0.732 0.102
Ga 0.699 0.357 0.053
Ga 0.485 0.740 0.768
Ga 0.695 0.359 0.905
Ga 0.001 0.009 0.908
Ga 0.780 0.394 0.758
Ga 0.772 0.879 0.042
Ga 0.745 0.121 0.115
Ga 0.125 0.064 0.767
Ga 0.359 0.687 0.958
Cu 0.649 0.589 0.863
Cu 0.030 0.501 0.991
Cu 0.998 0.758 0.947
Cu 0.895 0.781 0.804
Cu 0.008 0.267 0.871
Cu 0.354 0.163 0.900
Cu 0.358 0.427 0.942
Cu 0.279 0.878 0.859
Cu 0.649 0.848 0.903
Cu 0.708 0.116 0.960
Cu 0.053 0.557 0.853
Cu 0.701 0.607 0.010
C 0.440 0.486 0.463
C 0.638 0.537 0.484
C 0.280 0.117 0.265
C 0.316 0.208 0.323
C 0.730 0.148 0.446
C 0.927 0.210 0.452
C 0.576 0.853 0.291
C 0.625 0.785 0.347
C 0.219 0.892 0.443
C 0.111 0.787 0.472
C 0.060 0.550 0.313
C 0.882 0.465 0.320
Na has 2 to 7 C at 2.55–3.05 Å (uncounted ones from 3.13); Li has 1 to 6 C at 2.05–2.58 Å; C–C contacts of 1.25–1.26 Å; Ga–Cu contacts of 2.39–2.41 Å; Cu–Cu contacts of 2.47–2.48 Å.
Volume 17.01 Å³/atom. Energy +3.0 meV/atom.
By those neighbours, the Na polyhedra share corners, edges and faces with one another and form sheets; the Li polyhedra share corners and edges with one another and form sheets; no two In share an anion; no two Ga share an anion; no two Cu share an anion. All the bonds between cations and anions together form isolated groups and sheets.

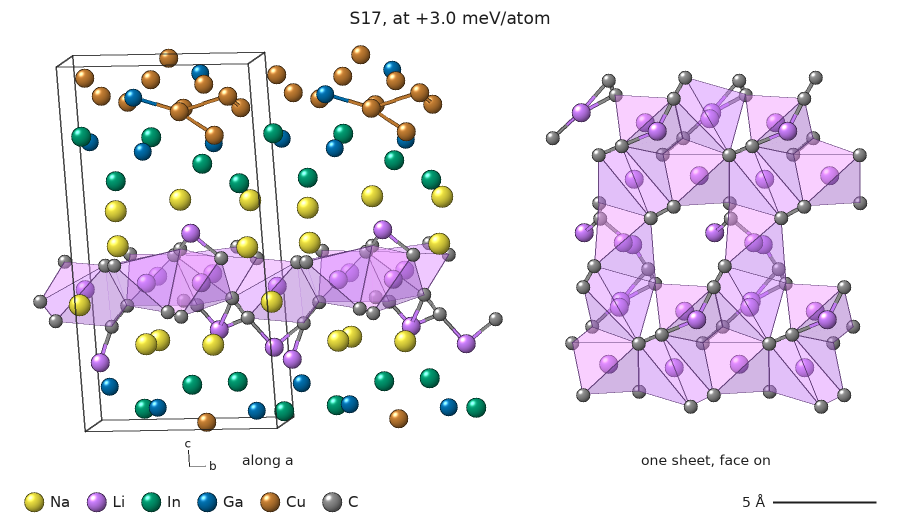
S17, at +3.0 meV/atom, seen along a (left) and as one sheet, face on (right), with its conventional cell outlined. Polyhedra are drawn round Li where four to nine neighbours enclose it, and the bonds of Na are left out.

The lowest state's formation energy from the elements is -0.041 eV per atom. It lies at +129.6 meV/atom against the lowest mixture of the competing phases that were tried. At 0 K in this potential, Na3Li3In3Ga3Cu4C4 is unstable against decomposition into Li3In2, NaIn, GaCu3, Li4Ga3Cu, Na3LiIn2 and C. In this potential, at 100, 200 and 300 K Na3Li3In3Ga3Cu4C4 is unstable, and would split into C, GaCu3, Li4Ga3Cu, Li5In4, Na3LiIn2 and NaIn; at 450 K it is unstable, and would split into C, Ga4Cu9, Li13Ga21Cu6, Li4Ga3Cu, Li5In4 and Na2In; at 600 and 750 K it is unstable, and would split into C, Ga4Cu9, Li13Ga21Cu6, Li5In4, Na and Na2In; at 900 K it is unstable, and would split into C, Ga4Cu9, Li13Ga21Cu6, Li5In4, LiC and Na2In.
